# The orderings of NaZn6Cu6Ag5I24 on framework F3

The nominal charges in NaZn6Cu6Ag5I24 are Na +1, Zn +2, Cu +1, Ag +1 and I -1. This lists ways in which its elements can be arranged on one framework, each relaxed, atoms and cell together. These energies come from a learned interatomic potential, not from DFT, and are for static structures at zero pressure.

Framework F3 was taken from state S4. In its cell of 42 atoms, Na, Cu, Zn and Ag share sites, which gives 102918816 arrangements. With the shared sites taken as alike it has space group Cm, and 2 symmetry operations map the cell on itself. 1919 distinct ones were relaxed. A lattice cluster expansion proposed most of them, by importance sampling, but every energy is the potential's own. In 4 the atoms left the framework as they relaxed.

The mean cell, in Å and degrees: a 11.446, b 11.455, c 11.739, α 81.9, β 65.3, γ 81.7
Its other atoms, in fractional coordinates:
I 0.567 0.872 0.633
I 0.031 0.559 0.299
I 0.945 0.734 0.635
I 0.702 0.489 0.618
I 0.289 0.823 0.302
I 0.593 0.659 0.965
I 0.674 0.678 0.302
I 0.419 0.438 0.286
I 0.857 0.925 0.965
I 0.309 0.612 0.634
I 0.213 0.802 0.962
I 0.980 0.545 0.947
I 0.067 0.374 0.630
I 0.531 0.059 0.300
I 0.453 0.234 0.630
I 0.201 0.987 0.617
I 0.791 0.323 0.297
I 0.092 0.160 0.969
I 0.174 0.178 0.300
I 0.917 0.938 0.288
I 0.357 0.423 0.966
I 0.812 0.117 0.632
I 0.719 0.303 0.961
I 0.478 0.050 0.946
The shared sites:
1 0.394 0.833 0.047
2 0.048 0.764 0.379
3 0.329 0.810 0.714
4 0.550 0.263 0.377
5 0.900 0.331 0.046
6 0.268 0.210 0.046
7 0.828 0.315 0.714
8 0.697 0.693 0.714
9 0.424 0.643 0.378
10 0.147 0.579 0.044
11 0.202 0.192 0.715
12 0.923 0.141 0.375
13 0.643 0.080 0.047
14 0.672 0.887 0.378
15 0.770 0.707 0.045
16 0.952 0.941 0.713
17 0.174 0.388 0.373
18 0.451 0.442 0.714

Each line gives the elements on the shared sites in that order, the space group before relaxing if it isn't P1, the number of arrangements that symmetry makes the same as this one, the relaxed volume in Å³/atom, and the energy in meV per atom above the lowest state of NaZn6Cu6Ag5I24 that the search found. These are the 100 lowest of the 1919, in no order.

Zn Cu Cu Ag Zn Na Cu Ag Cu Ag Ag Ag Cu Zn Cu Zn Zn Zn, ×2, 32.62, +1.5
Zn Cu Cu Cu Zn Cu Ag Cu Ag Ag Na Ag Ag Zn Cu Zn Zn Zn, ×2, 32.71, +0.5
Zn Cu Ag Cu Zn Ag Cu Na Cu Ag Cu Ag Ag Zn Cu Zn Zn Zn, ×2, 32.69, +1.6
Zn Cu Cu Cu Zn Cu Cu Ag Ag Na Ag Ag Ag Zn Cu Zn Zn Zn, ×2, 32.74, +0.5
Zn Cu Cu Cu Zn Cu Ag Na Ag Ag Cu Ag Ag Zn Cu Zn Zn Zn, ×2, 32.69, +1.5
Na Cu Ag Cu Cu Cu Cu Zn Zn Zn Zn Zn Zn Ag Cu Ag Ag Ag, ×2, 32.69, +0.8
Zn Cu Cu Cu Zn Cu Ag Cu Ag Ag Ag Ag Na Zn Cu Zn Zn Zn, ×2, 32.69, +1.3
Zn Cu Cu Ag Zn Cu Cu Ag Na Ag Ag Cu Cu Zn Ag Zn Zn Zn, ×2, 32.66, +1.5
Zn Cu Cu Cu Zn Cu Ag Cu Cu Ag Ag Na Ag Zn Ag Zn Zn Zn, ×2, 32.64, +1.1
Ag Cu Cu Cu Na Cu Ag Zn Zn Zn Zn Zn Zn Ag Cu Cu Ag Ag, ×2, 32.67, +1.5
Ag Cu Ag Cu Ag Ag Cu Zn Zn Zn Zn Zn Zn Na Cu Cu Cu Ag, ×2, 32.69, +1.3
Ag Cu Ag Cu Cu Cu Cu Zn Zn Zn Zn Zn Zn Cu Ag Ag Na Ag, ×2, 32.64, +1.6
Ag Cu Cu Ag Ag Cu Ag Zn Zn Zn Zn Zn Zn Ag Cu Na Cu Cu, ×2, 32.69, +1.4
Na Ag Cu Cu Cu Cu Cu Zn Zn Zn Zn Zn Zn Ag Ag Ag Ag Cu, ×2, 32.64, +1.0
Ag Cu Cu Cu Ag Cu Cu Zn Zn Zn Zn Zn Zn Ag Cu Ag Ag Na, ×2, 32.74, +0.6
Ag Cu Cu Cu Ag Cu Ag Zn Zn Zn Zn Zn Zn Na Cu Ag Cu Ag, ×2, 32.69, +1.1
Zn Cu Cu Cu Zn Ag Cu Ag Ag Ag Ag Na Cu Zn Cu Zn Zn Zn, ×2, 32.68, +1.3
Cu Cu Ag Ag Na Ag Cu Zn Zn Zn Zn Zn Zn Cu Cu Ag Ag Cu, ×2, 32.59, +1.5
Na Cu Cu Ag Cu Cu Cu Zn Zn Zn Zn Zn Zn Ag Cu Ag Ag Ag, ×2, 32.70, +0.8
Zn Cu Cu Cu Zn Ag Cu Ag Ag Na Cu Ag Ag Zn Cu Zn Zn Zn, ×2, 32.68, +1.4
Na Cu Cu Cu Cu Cu Ag Zn Zn Zn Zn Zn Zn Ag Ag Ag Ag Cu, ×2, 32.68, +0.6
Na Cu Cu Cu Cu Cu Cu Zn Zn Zn Zn Zn Zn Ag Ag Ag Ag Ag, ×2, 32.68, +0.2
Ag Cu Ag Cu Ag Cu Cu Zn Zn Zn Zn Zn Zn Ag Cu Cu Na Ag, ×2, 32.69, +1.4
Zn Cu Cu Cu Zn Ag Cu Ag Ag Na Ag Ag Cu Zn Cu Zn Zn Zn, ×2, 32.70, +0.5
Zn Cu Cu Cu Zn Cu Cu Ag Ag Cu Na Ag Ag Zn Ag Zn Zn Zn, ×2, 32.69, +1.1
Zn Ag Cu Cu Zn Cu Ag Ag Na Ag Ag Cu Cu Zn Cu Zn Zn Zn, ×2, 32.66, +1.7
Zn Cu Cu Ag Zn Ag Ag Cu Cu Ag Ag Na Cu Zn Cu Zn Zn Zn, ×2, 32.60, +1.2
Ag Cu Cu Cu Ag Cu Ag Zn Zn Zn Zn Zn Zn Cu Cu Ag Na Ag, ×2, 32.71, +0.7
Zn Cu Cu Ag Zn Cu Cu Cu Ag Ag Na Ag Ag Zn Cu Zn Zn Zn, ×2, 32.68, +1.3
Ag Cu Cu Cu Cu Ag Cu Zn Zn Zn Zn Zn Zn Na Cu Ag Ag Ag, ×2, 32.66, +1.5
Zn Cu Cu Cu Zn Cu Cu Cu Ag Ag Na Ag Ag Zn Ag Zn Zn Zn, ×2, 32.69, +0.7
Cu Cu Ag Cu Ag Cu Cu Zn Zn Zn Zn Zn Zn Na Cu Ag Ag Ag, ×2, 32.69, +1.6
Zn Cu Cu Ag Zn Cu Cu Ag Cu Ag Ag Na Cu Zn Ag Zn Zn Zn, ×2, 32.63, +1.5
Na Cu Ag Ag Cu Cu Cu Zn Zn Zn Zn Zn Zn Ag Cu Ag Ag Cu, ×2, 32.66, +1.3
Na Cu Ag Cu Cu Cu Cu Zn Zn Zn Zn Zn Zn Ag Ag Ag Ag Cu, ×2, 32.64, +1.0
Zn Ag Ag Cu Zn Cu Cu Ag Ag Cu Ag Cu Na Zn Cu Zn Zn Zn, ×2, 32.66, +1.5
Ag Cu Cu Cu Cu Cu Cu Zn Zn Zn Zn Zn Zn Ag Ag Ag Ag Na, ×2, 32.69, +1.4
Cu Cu Cu Cu Na Cu Cu Zn Zn Zn Zn Zn Zn Ag Ag Ag Ag Ag, ×2, 32.66, +1.2
Cu Cu Cu Ag Na Cu Cu Zn Zn Zn Zn Zn Zn Ag Cu Ag Ag Ag, ×2, 32.67, +1.0
Cu Ag Ag Cu Ag Cu Cu Zn Zn Zn Zn Zn Zn Ag Na Cu Cu Ag, ×2, 32.59, +1.3
Ag Cu Cu Ag Ag Cu Cu Zn Zn Zn Zn Zn Zn Na Cu Ag Cu Ag, ×2, 32.70, +1.3
Zn Ag Cu Cu Zn Cu Cu Ag Cu Cu Ag Na Ag Zn Ag Zn Zn Zn, ×2, 32.66, +1.2
Zn Cu Ag Cu Zn Cu Cu Na Ag Ag Cu Cu Ag Zn Ag Zn Zn Zn, ×2, 32.66, +1.2
Zn Cu Cu Ag Zn Cu Ag Ag Cu Cu Ag Na Ag Zn Cu Zn Zn Zn, ×2, 32.68, +1.7
Na Cu Cu Ag Cu Cu Cu Zn Zn Zn Zn Zn Zn Ag Ag Ag Ag Cu, ×2, 32.66, +1.1
Na Cu Cu Cu Cu Cu Ag Zn Zn Zn Zn Zn Zn Ag Cu Ag Ag Ag, ×2, 32.68, +0.5
Zn Na Cu Cu Zn Cu Cu Cu Ag Cu Ag Ag Ag Zn Ag Zn Zn Zn, ×2, 32.66, +1.6
Zn Cu Ag Cu Zn Cu Cu Cu Ag Ag Ag Ag Na Zn Cu Zn Zn Zn, ×2, 32.67, +1.5
Ag Cu Cu Cu Ag Cu Cu Zn Zn Zn Zn Zn Zn Na Ag Cu Ag Ag, ×2, 32.68, +1.5
Na Cu Cu Cu Ag Cu Cu Zn Zn Zn Zn Zn Zn Ag Cu Ag Ag Ag, ×2, 32.73, +0.5
Zn Cu Ag Cu Zn Ag Cu Ag Cu Cu Ag Ag Na Zn Cu Zn Zn Zn, ×2, 32.65, +1.5
Zn Na Ag Cu Zn Cu Cu Cu Ag Cu Ag Cu Ag Zn Ag Zn Zn Zn, ×2, 32.59, +1.2
Ag Cu Cu Cu Ag Cu Cu Zn Zn Zn Zn Zn Zn Cu Ag Ag Na Ag, ×2, 32.68, +0.5
Zn Ag Ag Cu Zn Ag Cu Ag Na Ag Cu Cu Cu Zn Cu Zn Zn Zn, ×2, 32.61, +1.3
Ag Cu Cu Cu Ag Cu Ag Zn Zn Zn Zn Zn Zn Ag Cu Na Ag Cu, ×2, 32.74, +0.6
Zn Ag Ag Cu Zn Cu Cu Ag Ag Cu Cu Ag Na Zn Cu Zn Zn Zn, ×2, 32.64, +1.1
Zn Cu Cu Cu Zn Ag Cu Cu Ag Ag Na Ag Ag Zn Cu Zn Zn Zn, ×2, 32.68, +1.0
Ag Cu Cu Cu Cu Cu Ag Zn Zn Zn Zn Zn Zn Ag Cu Na Ag Ag, ×2, 32.71, +1.5
Na Ag Cu Cu Cu Cu Cu Zn Zn Zn Zn Zn Zn Cu Ag Ag Ag Ag, ×2, 32.64, +1.5
Zn Cu Ag Cu Zn Ag Cu Ag Na Cu Ag Cu Ag Zn Cu Zn Zn Zn, ×2, 32.65, +1.7
Na Cu Cu Ag Cu Cu Cu Zn Zn Zn Zn Zn Zn Ag Ag Cu Ag Ag, ×2, 32.67, +1.5
Ag Cu Cu Ag Ag Ag Cu Zn Zn Zn Zn Zn Zn Ag Cu Na Cu Cu, ×2, 32.66, +1.3
Na Cu Ag Cu Cu Cu Cu Zn Zn Zn Zn Zn Zn Ag Ag Ag Cu Ag, ×2, 32.66, +1.1
Zn Ag Cu Cu Zn Ag Ag Cu Cu Cu Ag Ag Na Zn Cu Zn Zn Zn, ×2, 32.63, +1.5
Zn Ag Ag Cu Zn Cu Cu Cu Ag Cu Na Ag Ag Zn Cu Zn Zn Zn, ×2, 32.65, +1.6
Zn Cu Cu Cu Zn Ag Cu Ag Ag Ag Na Ag Cu Zn Cu Zn Zn Zn, ×2, 32.69, +1.5
Ag Cu Cu Ag Cu Ag Ag Zn Zn Zn Zn Zn Zn Ag Cu Na Cu Cu, ×2, 32.64, +0.7
Ag Cu Cu Ag Cu Ag Na Zn Zn Zn Zn Zn Zn Cu Cu Ag Ag Cu, ×2, 32.64, +1.6
Zn Cu Cu Cu Zn Cu Cu Ag Cu Ag Ag Na Ag Zn Ag Zn Zn Zn, ×2, 32.67, +0.6
Ag Ag Ag Cu Ag Cu Cu Zn Zn Zn Zn Zn Zn Na Cu Cu Cu Ag, ×2, 32.66, +1.3
Zn Cu Cu Ag Zn Cu Cu Ag Cu Ag Ag Na Ag Zn Cu Zn Zn Zn, ×2, 32.70, +1.0
Zn Cu Cu Cu Zn Cu Ag Ag Ag Na Ag Ag Cu Zn Cu Zn Zn Zn, ×2, 32.69, +0.5
Zn Cu Cu Cu Zn Ag Ag Ag Cu Cu Ag Na Ag Zn Cu Zn Zn Zn, ×2, 32.67, +1.4
Ag Cu Cu Cu Ag Cu Cu Zn Zn Zn Zn Zn Zn Ag Cu Ag Na Ag, ×2, 32.73, +0.3
Zn Cu Cu Cu Zn Cu Ag Ag Na Ag Ag Cu Ag Zn Cu Zn Zn Zn, ×2, 32.71, +0.9
Ag Cu Cu Cu Ag Cu Ag Zn Zn Zn Zn Zn Zn Ag Cu Ag Na Cu, ×2, 32.70, +1.3
Cu Cu Cu Cu Ag Cu Cu Zn Zn Zn Zn Zn Zn Ag Ag Ag Ag Na, ×2, 32.68, +1.5
Zn Cu Cu Cu Zn Cu Cu Ag Ag Ag Na Ag Ag Zn Cu Zn Zn Zn, ×2, 32.73, +0.6
Na Cu Cu Cu Cu Cu Ag Zn Zn Zn Zn Zn Zn Cu Ag Ag Ag Ag, ×2, 32.67, +1.1
Zn Ag Cu Cu Zn Ag Cu Ag Na Ag Ag Cu Cu Zn Cu Zn Zn Zn, ×2, 32.65, +1.3
Na Cu Cu Ag Cu Cu Cu Zn Zn Zn Zn Zn Zn Ag Ag Ag Cu Ag, ×2, 32.67, +1.3
Ag Cu Cu Cu Ag Cu Cu Zn Zn Zn Zn Zn Zn Ag Ag Na Ag Cu, ×2, 32.70, +0.8
Na Ag Cu Cu Cu Cu Cu Zn Zn Zn Zn Zn Zn Ag Ag Ag Cu Ag, ×2, 32.63, +0.9
Na Cu Cu Cu Ag Cu Cu Zn Zn Zn Zn Zn Zn Ag Ag Cu Ag Ag, ×2, 32.68, +1.5
Zn Ag Ag Cu Zn Cu Cu Na Ag Ag Cu Cu Cu Zn Ag Zn Zn Zn, ×2, 32.60, +1.2
Na Cu Cu Cu Cu Cu Ag Zn Zn Zn Zn Zn Zn Ag Ag Cu Ag Ag, ×2, 32.65, +1.1
Zn Cu Ag Cu Zn Cu Cu Ag Ag Na Ag Ag Cu Zn Cu Zn Zn Zn, ×2, 32.72, +0.8
Zn Ag Ag Cu Zn Cu Cu Cu Na Cu Ag Cu Ag Zn Ag Zn Zn Zn, ×2, 32.63, +1.4
Ag Cu Cu Cu Cu Cu Cu Zn Zn Zn Zn Zn Zn Ag Ag Na Ag Ag, ×2, 32.69, +1.1
Zn Cu Cu Cu Zn Cu Cu Ag Na Ag Ag Ag Ag Zn Cu Zn Zn Zn, ×2, 32.73, +0.3
Na Cu Ag Cu Cu Cu Cu Zn Zn Zn Zn Zn Zn Cu Ag Ag Ag Ag, ×2, 32.65, +1.5
Zn Cu Cu Cu Zn Ag Ag Cu Cu Ag Ag Na Ag Zn Cu Zn Zn Zn, ×2, 32.66, +1.0
Ag Cu Cu Cu Cu Cu Cu Zn Zn Zn Zn Zn Zn Ag Na Ag Ag Ag, ×2, 32.64, +1.3
Zn Cu Cu Cu Zn Cu Cu Ag Na Ag Ag Cu Ag Zn Ag Zn Zn Zn, ×2, 32.69, +0.6
Zn Cu Cu Ag Zn Cu Cu Ag Na Ag Ag Cu Ag Zn Cu Zn Zn Zn, ×2, 32.72, +1.4
Na Ag Cu Cu Cu Cu Cu Zn Zn Zn Zn Zn Zn Ag Ag Cu Ag Ag, ×2, 32.62, +1.2
Na Cu Cu Ag Cu Cu Cu Zn Zn Zn Zn Zn Zn Cu Ag Ag Ag Ag, ×2, 32.67, +1.3
Na Cu Cu Cu Cu Cu Ag Zn Zn Zn Zn Zn Zn Ag Ag Ag Cu Ag, ×2, 32.66, +1.1
Zn Cu Cu Ag Zn Ag Cu Ag Ag Na Cu Cu Cu Zn Ag Zn Zn Zn, ×2, 32.63, +1.7
Zn Cu Cu Cu Zn Cu Cu Cu Ag Ag Ag Na Ag Zn Ag Zn Zn Zn, ×2, 32.67, +1.4

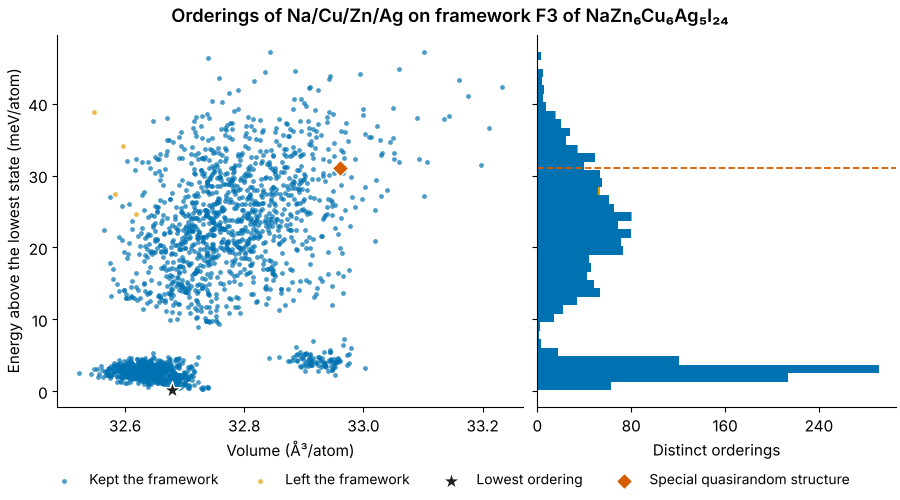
A sample of 1,919 orderings of Na/Cu/Zn/Ag in the 42-atom cell of framework F3, weighted towards low energies, lies from +0.2 to +47.2 meV/atom once relaxed. The special quasirandom structure lies at +31.0. In 4 the atoms left the framework.
